# The orderings of KRbNb3TlO9 on framework F2

The nominal charges in KRbNb3TlO9 are K +1, Rb +1, Nb +5, Tl +1 and O -2. This lists ways in which its elements can be arranged on one framework, each relaxed, atoms and cell together. These energies come from a learned interatomic potential, not from DFT, and are for static structures at zero pressure.

Framework F2 was taken from state S17. In its cell of 60 atoms, K, Rb and Tl share sites, which gives 34650 arrangements. With the shared sites taken as alike it has space group R3m, and 24 symmetry operations map the cell on itself. Symmetry leaves 1523 distinct ones, and all were relaxed.

The mean cell, in Å and degrees: a 8.100, b 8.099, c 12.155, α 89.8, β 90.2, γ 90.2
Its other atoms, in fractional coordinates:
Nb 0.548 0.451 0.148
Nb 0.549 0.952 0.481
Nb 0.548 0.451 0.814
Nb 0.549 0.952 0.148
Nb 0.548 0.451 0.481
Nb 0.548 0.952 0.814
Nb 0.049 0.952 0.148
Nb 0.048 0.451 0.481
Nb 0.049 0.952 0.814
Nb 0.048 0.451 0.148
Nb 0.048 0.952 0.481
Nb 0.049 0.451 0.814
O 0.565 0.936 0.301
O 0.565 0.682 0.137
O 0.818 0.936 0.137
O 0.565 0.935 0.635
O 0.565 0.182 0.470
O 0.318 0.936 0.470
O 0.565 0.434 0.968
O 0.565 0.682 0.803
O 0.818 0.935 0.803
O 0.565 0.434 0.301
O 0.565 0.182 0.137
O 0.318 0.936 0.137
O 0.565 0.435 0.635
O 0.565 0.682 0.470
O 0.818 0.936 0.470
O 0.565 0.936 0.968
O 0.565 0.182 0.803
O 0.318 0.935 0.803
O 0.065 0.434 0.301
O 0.065 0.182 0.137
O 0.318 0.434 0.137
O 0.065 0.435 0.635
O 0.065 0.682 0.470
O 0.818 0.434 0.470
O 0.065 0.936 0.968
O 0.065 0.182 0.803
O 0.318 0.434 0.803
O 0.065 0.936 0.301
O 0.065 0.682 0.137
O 0.818 0.434 0.137
O 0.065 0.935 0.635
O 0.065 0.182 0.470
O 0.318 0.434 0.470
O 0.065 0.434 0.968
O 0.065 0.682 0.803
O 0.818 0.435 0.803
The shared sites:
1 0.806 0.194 0.976
2 0.306 0.194 0.976
3 0.306 0.194 0.643
4 0.806 0.194 0.309
5 0.307 0.194 0.309
6 0.806 0.194 0.643
7 0.306 0.694 0.976
8 0.806 0.694 0.976
9 0.806 0.694 0.643
10 0.306 0.694 0.310
11 0.806 0.694 0.309
12 0.306 0.694 0.643

Each line gives the elements on the shared sites in that order, the space group before relaxing if it isn't P1, the number of arrangements that symmetry makes the same as this one, the relaxed volume in Å³/atom, and the energy in meV per atom above the lowest state of KRbNb3TlO9 that the search found. These are the 100 lowest of the 1523, in no order.

Rb Tl Rb Tl Tl Tl Rb K Rb K K K, ×24, 13.29, +1.7
Tl Tl Rb Rb Tl Rb K Rb K K Tl K, ×24, 13.29, +1.7
Tl Rb Rb Rb Tl Rb K K Tl K Tl K, ×24, 13.29, +1.7
K Rb Rb Rb Tl Tl K K Tl Rb K Tl, Cm, ×12, 13.29, +1.6
Tl Rb Rb Rb Tl Tl K K Tl K Rb K, ×24, 13.29, +1.7
Rb Tl Tl Rb Rb Tl K K K Rb Tl K, ×24, 13.29, +1.7
Rb Tl Rb K K Tl Rb Tl Tl K Rb K, ×24, 13.29, +1.7
K Rb Tl Rb Tl Tl Tl K Rb K K Rb, ×24, 13.29, +1.7
Rb Tl K Rb K Tl Tl Rb Tl K Rb K, ×12, 13.29, +1.7
Tl Tl Rb Rb Tl Tl K K K Rb Rb K, ×24, 13.29, +1.6
K Rb Tl Rb Tl Tl K K Rb Rb Tl K, ×24, 13.29, +1.7
K Tl Rb Rb Tl Tl Rb K K Rb Tl K, ×24, 13.29, +1.6
Tl Tl Rb Tl Rb Tl K K Rb K Rb K, ×24, 13.29, +1.7
K Rb Rb Rb Tl Tl K K Rb K Tl Tl, ×24, 13.29, +1.7
Rb Tl Tl K Rb Tl Rb K Tl K K Rb, ×24, 13.29, +1.7
Rb Tl K Rb Tl Tl K K Rb Rb Tl K, ×24, 13.29, +1.7
Tl Rb Rb Rb Tl Tl K K Rb K Tl K, ×24, 13.29, +1.6
K Rb Rb Rb Tl Tl Tl K K Rb Tl K, ×24, 13.29, +1.7
Tl Tl Rb Rb Rb Tl K K Rb K Tl K, ×24, 13.29, +1.7
Rb Rb Tl Tl Rb Tl K K Tl K Rb K, ×24, 13.29, +1.7
Tl Tl Rb Rb Tl Rb K K K Rb Tl K, ×24, 13.29, +1.5
Tl Rb K Rb Tl Tl K Rb K Rb Tl K, Cm, ×12, 13.29, +1.5
K Tl Rb K Tl Tl Tl K Rb Rb K Rb, ×24, 13.29, +1.7
Rb Tl Rb Rb Tl Tl K Rb K K Tl K, ×24, 13.29, +1.7
K K Rb Tl Tl Tl K K Rb Rb Tl Rb, Cm, ×12, 13.29, +1.5
Rb Tl Rb Tl Rb Tl K K Tl K Rb K, ×24, 13.29, +1.6
K K Rb Rb Tl Tl K K Tl Tl Rb Rb, ×12, 13.29, +1.5
Rb Tl Rb K Tl Tl Rb Tl Rb K K K, ×24, 13.29, +1.7
Rb Rb K Rb K Tl Rb Tl Tl K Tl K, ×24, 13.29, +1.7
Rb K K Rb Tl Tl K Rb Tl Rb Tl K, ×24, 13.29, +1.6
K Tl Rb Rb Tl Tl K K Rb Rb Tl K, ×24, 13.29, +1.6
Tl Rb Rb K K Tl Tl Rb Tl K K Rb, ×24, 13.29, +1.5
Tl Rb K Rb Rb Tl K Rb Tl K Tl K, ×24, 13.29, +1.7
K K Rb Rb Tl Tl K K Tl Rb Tl Rb, ×24, 13.29, +1.4
Tl K K Rb Tl Rb K Rb Tl K Tl Rb, ×24, 13.29, +1.7
Rb Tl Tl Rb Tl Tl K K Rb K K Rb, ×24, 13.29, +1.7
Rb Rb Tl Rb Tl Tl K K Rb K K Tl, ×24, 13.29, +1.6
K K Rb Rb Rb Tl K K Tl Rb Tl Tl, Cm, ×12, 13.29, +1.6
K K Rb Tl Tl Tl K K Tl Rb Rb Rb, ×24, 13.29, +1.6
Rb Tl Rb Tl Rb Tl K K Rb K Tl K, ×24, 13.29, +1.6
K K Rb Rb Tl Tl K K Rb Tl Tl Rb, Cm, ×12, 13.29, +1.5
Rb Tl Rb Rb Tl Tl K K K Rb Tl K, ×24, 13.29, +1.4
Tl Rb Rb Rb Tl Tl K K Tl K K Rb, ×24, 13.29, +1.6
K Rb Tl Rb Tl Rb K K Tl K Tl Rb, ×24, 13.29, +1.7
Tl Rb Tl Rb Tl Tl K K Rb K K Rb, ×24, 13.29, +1.6
Rb Tl K Rb K Tl Rb Rb Tl K Tl K, ×24, 13.29, +1.6
Rb K Tl Tl Rb Tl K K Tl K Rb Rb, Cm, ×12, 13.29, +1.7
Rb Tl Tl K Tl Rb Rb K Tl K K Rb, Cm, ×12, 13.29, +1.7
K Rb Rb Rb Tl Tl K K K Rb Tl Tl, Cm, ×12, 13.29, +1.7
Rb Rb K Rb K Tl Tl Rb Tl K Tl K, ×24, 13.29, +1.6
Tl Rb Rb Rb Tl Tl K K K Rb Tl K, ×24, 13.29, +1.4
Rb Rb Rb Rb Tl Tl K K Tl K K Tl, ×24, 13.29, +1.6
Rb Tl Rb Rb Tl Tl K K Tl K K Rb, ×24, 13.29, +1.6
Tl Tl Rb Rb Tl Tl K K Rb K Rb K, ×24, 13.29, +1.7
Rb Tl Rb Tl Rb Tl Rb K Tl K K K, ×24, 13.29, +1.7
K Rb Tl K Tl Tl Rb K Tl Rb K Rb, ×24, 13.29, +1.7
Rb Tl Tl Rb Tl Rb K K K Rb Tl K, ×24, 13.29, +1.6
K K Tl Rb Tl Tl K K Tl Rb Rb Rb, ×24, 13.29, +1.6
Tl Rb K K K Tl Tl Rb Tl K Rb Rb, ×24, 13.29, +1.7
Rb Tl Rb Rb K Tl K Rb Tl K Tl K, ×24, 13.29, +1.7
K K K Rb Tl Tl K Rb Tl Rb Tl Rb, ×24, 13.29, +1.7
Tl Tl Rb Rb Tl Tl K Rb Rb K K K, ×24, 13.29, +1.6
Rb Tl Tl Rb Tl Tl K K K Rb Rb K, ×24, 13.29, +1.7
Tl Tl Rb Rb Rb Tl K Rb K K Tl K, ×24, 13.29, +1.7
K K Tl Rb Tl Rb K K Tl Rb Tl Rb, Pm, ×6, 13.29, +1.3
K K K Rb Tl Rb Tl Rb Tl Rb Tl K, ×24, 13.29, +1.7
Rb Tl Rb Rb Tl Tl K K Rb K Tl K, ×24, 13.29, +1.6
Tl Rb K Rb Tl Tl K K Rb Rb Tl K, ×24, 13.29, +1.6
K Rb Rb Rb Tl Tl K K Rb Tl Tl K, ×24, 13.29, +1.7
Tl Rb K Rb Tl Tl K Rb Tl K Rb K, ×24, 13.29, +1.6
K Rb Rb Rb Tl Tl Rb K Tl K K Tl, ×24, 13.29, +1.7
Rb Rb Tl Tl Tl Tl K K Rb K K Rb, ×12, 13.29, +1.7
K Rb Rb K Tl Tl Tl K Tl Rb K Rb, ×24, 13.29, +1.6
K K Rb Tl Rb Tl K K Tl Rb Tl Rb, ×12, 13.29, +1.7
K Tl Rb K Tl Tl Rb K Tl Rb K Rb, ×24, 13.29, +1.7
Rb Tl Rb Tl Tl Tl K K Rb K Rb K, ×24, 13.29, +1.6
K K Rb Rb Tl Tl K K Tl Rb Rb Tl, Cm, ×12, 13.29, +1.6
Tl Tl K Rb K Tl Rb Rb Tl K Rb K, ×24, 13.29, +1.7
K Rb Rb Rb Tl Tl Tl K Tl K K Rb, ×24, 13.29, +1.7
Rb Rb Rb Tl Tl Tl K K K Rb Tl K, ×24, 13.29, +1.7
Tl Rb K Rb K Tl K Rb Tl K Tl Rb, ×24, 13.29, +1.7
Rb Tl Rb Rb Tl Tl K Rb Tl K K K, ×24, 13.29, +1.7
Rb Rb Tl K K Tl Rb Rb Tl K K Tl, Cm, ×3, 13.29, +1.5
Tl Rb K Rb Tl Rb K Rb Tl K Tl K, ×24, 13.29, +1.5
Rb Tl Tl K K Tl Rb Rb Tl K K Rb, ×24, 13.29, +1.5
Rb Rb Rb Rb Tl Tl K K K Tl Tl K, ×24, 13.29, +1.7
Tl Rb K Rb Tl Rb K K Tl Rb Tl K, ×24, 13.29, +1.6
K Rb K Rb Tl Tl Tl Rb K Rb Tl K, Cm, ×12, 13.29, +1.7
Rb Rb Tl Rb Tl Tl K K Tl K K Rb, ×24, 13.29, +1.6
Tl Tl K Rb Rb Tl K Rb Rb K Tl K, ×24, 13.29, +1.7
K K Rb Rb Tl Tl K K Rb Rb Tl Tl, Pm, ×6, 13.29, +1.2
Tl Tl K Rb K Tl Rb Rb Rb K Tl K, ×24, 13.29, +1.6
Tl K Rb Rb Tl Tl K K Rb Rb Tl K, Cm, ×12, 13.29, +1.7
Rb Tl Tl Rb Rb Tl K K Tl K K Rb, ×24, 13.29, +1.7
Tl Rb Rb Rb Tl Tl K K Rb K K Tl, ×24, 13.29, +1.4
Tl Tl Rb Rb Tl Tl K K Rb K K Rb, ×24, 13.29, +1.6
K K K Rb Tl Rb Tl K Tl Rb Tl Rb, ×24, 13.29, +1.7
Tl Rb Tl Rb Tl Rb K K Rb K Tl K, ×24, 13.29, +1.7
Rb Tl Rb Rb Tl Tl K K Tl K Rb K, ×24, 13.29, +1.7
Tl Rb K Rb Tl Tl K Rb Rb K Tl K, ×24, 13.29, +1.5

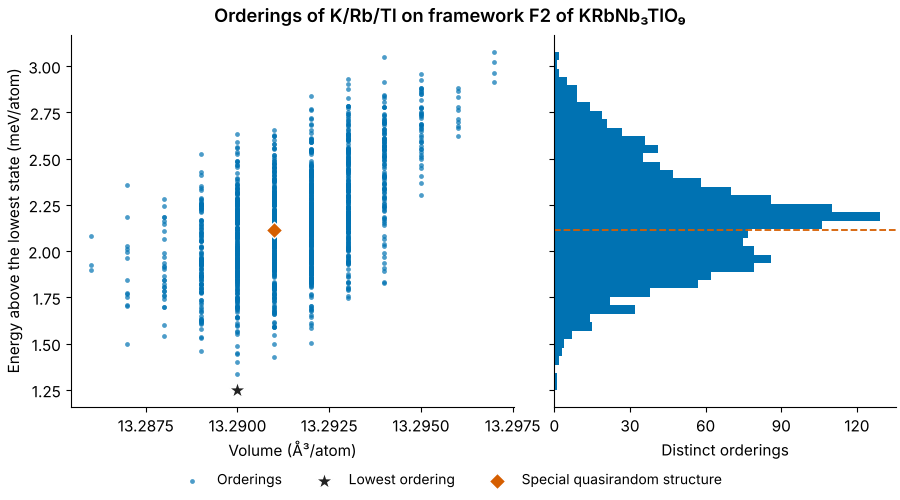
The 1,523 distinct orderings of K/Rb/Tl in the 60-atom cell of framework F2 lie from +1.2 to +3.1 meV/atom once relaxed. The special quasirandom structure lies at +2.1. The mean over all arrangements is +2.2.
